# Inelastic neutron scattering: Tl4Bi3Sb13, polymorph S6

Tl4Bi3Sb13 is treated as an alloy, with no charges.

The phonons here are calculated in the learned interatomic potential that was used for the structure search.

A neutron that creates a phonon loses that phonon's energy, so the scattering at each momentum transfer Q maps the spectrum. For one mode of angular frequency ω and eigenvector e, the strength is |Σ b·exp(−Q·U·Q/2)·(Q·e)/√m|²·(n + 1)·ħ/(2ω). Σ runs over the primitive cell's N atoms, b is the natural element's coherent scattering length in pymatgen's table, U the atom's mean square displacement, m its mass and n the mode's occupation. The dynamical matrix is taken at Q with the atoms' positions in its phases, so e already holds the phase factor through which the atoms interfere. S(Q, E) is the sum of the strengths in an energy bin, averaged over the directions of Q, and divided by N and by the bin's width. Modes under 0.1 THz are left out.

Polymorph S6's values are those of ordering S6 (P1, 40 atoms) alone. It stands for 100% of the weight at 300 K, which is its own and that of any other orderings that weren't calculated and are assigned to it. It is periodic, so disorder among the sites isn't included.

## Polymorph S6

The phonons are the learned potential's, from a supercell of 240 atoms. In each of 40 shells of Q, 0.25 1/Å thick, 100 vectors were drawn at random. The table gives S(Q, E) in thousandths of fm² per meV and atom, averaged over ranges of Q in 1/Å. Empty rows are skipped. Below the optical modes the scattering comes from few of the vectors, and is the least sure. Warming fills the low modes, but its thermal factor also weakens every one-phonon line, so the warm spectrum can lie under the cold one at high energies.

| Energy (meV) | 20 K, Q 0 to 2 | 20 K, Q 2 to 4 | 20 K, Q 4 to 6 | 20 K, Q 6 to 8 | 20 K, Q 8 to 10 | 300 K, Q 2 to 10 |
| --- | --- | --- | --- | --- | --- | --- |
| 0.0 to 0.5 | 0.0 | 0.0 | 48.7 | 0.2 | 30.5 | 143.3 |
| 0.5 to 1.0 | 0.2 | 6.7 | 121.9 | 161.7 | 136.7 | 483.9 |
| 1.0 to 1.5 | 0.5 | 43.3 | 181.1 | 234.2 | 326.6 | 733.6 |
| 1.5 to 2.0 | 2.1 | 76.4 | 194.9 | 288.3 | 578.2 | 826.0 |
| 2.0 to 2.6 | 4.1 | 87.8 | 200.7 | 348.6 | 497.7 | 772.4 |
| 2.6 to 3.1 | 5.9 | 71.3 | 229.6 | 373.4 | 663.1 | 831.9 |
| 3.1 to 3.6 | 11.6 | 115.5 | 302.7 | 561.1 | 879.1 | 1095.8 |
| 3.6 to 4.1 | 11.2 | 112.0 | 280.4 | 548.4 | 859.5 | 943.8 |
| 4.1 to 4.6 | 11.0 | 118.3 | 310.2 | 566.2 | 911.1 | 979.9 |
| 4.6 to 5.1 | 10.4 | 107.4 | 285.8 | 531.4 | 779.6 | 895.8 |
| 5.1 to 5.6 | 9.3 | 98.2 | 263.1 | 478.4 | 696.6 | 755.3 |
| 5.6 to 6.1 | 8.8 | 82.1 | 235.5 | 394.4 | 602.6 | 631.1 |
| 6.1 to 6.6 | 8.3 | 68.0 | 182.2 | 304.2 | 501.3 | 502.8 |
| 6.6 to 7.2 | 8.9 | 74.9 | 206.3 | 373.3 | 572.9 | 566.8 |
| 7.2 to 7.7 | 9.8 | 75.4 | 200.5 | 335.4 | 552.0 | 507.2 |
| 7.7 to 8.2 | 9.2 | 66.6 | 184.1 | 328.7 | 530.5 | 443.6 |
| 8.2 to 8.7 | 7.3 | 43.4 | 125.5 | 249.8 | 358.2 | 294.7 |
| 8.7 to 9.2 | 7.3 | 45.6 | 125.2 | 263.3 | 352.4 | 291.9 |
| 9.2 to 9.7 | 6.6 | 48.2 | 118.9 | 233.8 | 340.2 | 270.9 |
| 9.7 to 10.2 | 4.7 | 33.9 | 98.1 | 185.1 | 255.1 | 202.7 |
| 10.2 to 10.7 | 3.6 | 24.6 | 61.6 | 122.4 | 162.7 | 122.4 |
| 10.7 to 11.3 | 3.0 | 15.2 | 35.5 | 75.3 | 105.6 | 67.9 |
| 11.3 to 11.8 | 1.8 | 7.2 | 20.5 | 40.2 | 54.6 | 24.2 |
| 11.8 to 12.3 | 1.8 | 6.6 | 26.8 | 51.9 | 70.1 | 29.9 |
| 12.3 to 12.8 | 0.5 | 1.9 | 6.3 | 6.7 | 13.3 | 7.9 |
| 12.8 to 13.3 | 0.8 | 3.4 | 8.3 | 18.1 | 26.4 | 17.3 |
| 13.3 to 13.8 | 3.7 | 18.8 | 49.7 | 91.5 | 142.5 | 89.5 |
| 13.8 to 14.3 | 4.8 | 24.9 | 65.4 | 121.2 | 190.4 | 116.6 |
| 14.3 to 14.8 | 4.3 | 23.7 | 54.7 | 99.3 | 166.6 | 98.3 |
| 14.8 to 15.3 | 2.9 | 13.8 | 37.2 | 63.2 | 107.8 | 62.4 |
| 15.3 to 15.9 | 4.2 | 28.1 | 58.8 | 118.5 | 182.6 | 108.1 |
| 15.9 to 16.4 | 5.6 | 24.6 | 68.9 | 124.5 | 208.2 | 115.9 |
| 16.4 to 16.9 | 4.5 | 20.4 | 56.9 | 102.7 | 151.1 | 89.0 |
| 16.9 to 17.4 | 5.7 | 30.3 | 70.2 | 134.4 | 214.4 | 116.1 |
| 17.4 to 17.9 | 3.6 | 20.6 | 41.2 | 86.8 | 126.3 | 71.0 |
| 17.9 to 18.4 | 2.1 | 12.3 | 31.2 | 51.2 | 90.3 | 47.2 |
| 18.4 to 18.9 | 0.9 | 5.4 | 13.4 | 26.8 | 46.8 | 22.9 |
| 18.9 to 19.4 | 0.5 | 3.0 | 5.3 | 16.5 | 17.1 | 10.4 |
| 19.4 to 19.9 | 0.2 | 1.8 | 3.5 | 3.2 | 10.9 | 4.6 |

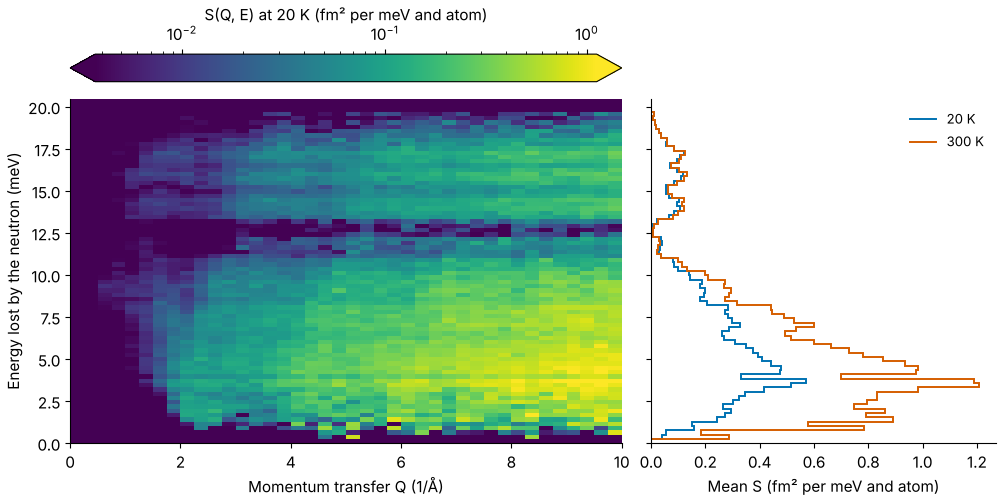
The coherent one-phonon scattering by a powder of S6 at 20 K (left, on a logarithmic scale), and its mean over Q from 2 to 10 1/Å at two temperatures (right). The speckle comes from sampling 100 vectors in each shell of Q.

These are the peaks of the mean spectrum at 20 K. A peak is a bin, 0.26 meV wide, that stands over three combined standard errors above the dip between it and any higher one. The search starts after the first bin that lies wholly above 0.1 THz, and at most the ten highest are listed.

| Energy (meV) | THz | S (fm² per meV and atom) | Standard error of S over ten batches of directions |
| --- | --- | --- | --- |
| 3.7 | 0.90 | 0.5696 | ±0.0133 |
| 4.5 | 1.08 | 0.4796 | ±0.0116 |
| 7.0 | 1.70 | 0.3268 | ±0.0099 |
| 13.9 | 3.37 | 0.1049 | ±0.0042 |
| 16.0 | 3.87 | 0.1193 | ±0.0042 |
| 17.3 | 4.17 | 0.1196 | ±0.0033 |

## Limits

As a test, six supercells were drawn from the harmonic phonons' own distribution of displacements, with zero-point motion. This is the rms force that the harmonic constants miss in them, as a share of the whole, at the first of 100, 300 and 600 K where it passes 40%. A large share need not shift an element's mean frequency much.

| T (K) | All atoms of S6 | Sb | Tl | Bi |
| --- | --- | --- | --- | --- |
| 300 | 30% | 28% | 40% | 31% |
| 600 | 42% | 38% | 56% | 45% |

The bars cover the sampling alone. Incoherent scattering, absorption, scattering by several phonons and the modes' widths are left out, as is which Q and E an instrument can reach. In S6 42% of the rms force at 600 K isn't harmonic, so its values at that temperature and above are rough. For Tl in S6 40% of the rms force isn't harmonic at 300 K, so that element's motion is rough from there.
